# The orderings of MgTiH2N on framework F3

The nominal charges in MgTiH2N are Mg +2, Ti +3, H -1 and N -3. This lists ways in which its elements can be arranged on one framework, each relaxed, atoms and cell together. These energies come from a learned interatomic potential, not from DFT, and are for static structures at zero pressure.

Framework F3 was taken from state S104. In its cell of 60 atoms, Mg and Ti share sites, which gives 2704156 arrangements. With the shared sites taken as alike it has space group R3m, and 6 symmetry operations map the cell on itself. 738 distinct ones were relaxed. A lattice cluster expansion proposed most of them, by importance sampling, but every energy is the potential's own. In 8 the atoms left the framework as they relaxed.

The mean cell, in Å and degrees: a 5.291, b 5.292, c 21.807, α 87.7, β 94.6, γ 120.0
Its other atoms, in fractional coordinates:
H 0.707 0.334 0.114
H 0.766 0.334 0.300
H 0.058 0.332 0.173
H 0.747 0.999 0.240
H 0.965 0.337 0.924
H 0.951 0.998 0.857
H 0.576 0.000 0.719
H 0.929 0.344 0.792
H 0.038 0.004 0.114
H 0.102 0.999 0.299
H 0.390 0.000 0.174
H 0.080 0.665 0.240
H 0.310 0.005 0.926
H 0.287 0.669 0.862
H 0.904 0.667 0.718
H 0.261 0.992 0.792
H 0.369 0.665 0.113
H 0.432 0.666 0.300
H 0.728 0.669 0.173
H 0.415 0.335 0.240
H 0.648 0.667 0.927
H 0.620 0.335 0.860
H 0.237 0.328 0.718
H 0.598 0.665 0.792
N 0.133 0.336 0.390
N 0.676 0.004 0.022
N 0.835 0.998 0.505
N 0.874 0.327 0.622
N 0.459 0.997 0.391
N 0.007 0.663 0.022
N 0.171 0.667 0.506
N 0.205 0.000 0.622
N 0.799 0.666 0.391
N 0.340 0.335 0.022
N 0.499 0.333 0.505
N 0.543 0.668 0.622
The shared sites:
1 0.736 0.333 0.207
2 0.816 0.331 0.450
3 0.026 0.334 0.076
4 0.780 0.000 0.338
5 0.890 0.997 0.670
6 0.989 0.998 0.968
7 0.520 0.999 0.561
8 0.609 0.003 0.820
9 0.070 0.001 0.208
10 0.149 0.997 0.450
11 0.358 0.001 0.077
12 0.113 0.666 0.339
13 0.223 0.665 0.672
14 0.326 0.671 0.968
15 0.854 0.665 0.560
16 0.939 0.669 0.823
17 0.403 0.667 0.206
18 0.483 0.666 0.450
19 0.692 0.668 0.078
20 0.446 0.333 0.339
21 0.558 0.333 0.671
22 0.657 0.336 0.969
23 0.187 0.332 0.561
24 0.270 0.332 0.820

Each line gives the elements on the shared sites in that order, the space group before relaxing if it isn't P1, the number of arrangements that symmetry makes the same as this one, the relaxed volume in Å³/atom, and the energy in meV per atom above the lowest state of MgTiH2N that the search found. These are the 100 lowest of the 738, in no order.

Mg Ti Ti Ti Mg Mg Ti Mg Mg Ti Ti Mg Ti Mg Ti Mg Ti Ti Ti Mg Mg Mg Ti Mg, ×6, 9.37, +36.6
Ti Mg Ti Ti Mg Mg Ti Mg Mg Ti Ti Ti Mg Mg Ti Mg Mg Mg Ti Ti Mg Ti Ti Mg, ×6, 9.23, +31.1
Mg Ti Ti Mg Mg Ti Ti Mg Mg Ti Ti Mg Mg Ti Ti Mg Ti Ti Ti Mg Mg Ti Mg Mg, ×6, 8.74, +32.4
Mg Ti Ti Ti Mg Mg Ti Mg Mg Mg Ti Ti Mg Mg Ti Mg Mg Ti Ti Ti Mg Ti Ti Mg, ×6, 9.25, +18.8
Mg Ti Ti Mg Mg Ti Ti Mg Mg Ti Ti Ti Mg Mg Ti Mg Ti Ti Ti Mg Mg Mg Ti Mg, ×6, 9.34, +28.3
Mg Ti Ti Ti Mg Mg Ti Mg Mg Ti Ti Mg Ti Ti Ti Mg Mg Ti Ti Mg Mg Mg Ti Mg, ×6, 9.77, +22.8
Mg Ti Ti Mg Mg Ti Mg Mg Mg Ti Ti Mg Mg Ti Ti Mg Mg Ti Ti Ti Mg Ti Ti Mg, ×6, 9.03, +27.9
Mg Ti Ti Ti Mg Ti Ti Mg Mg Ti Ti Mg Mg Ti Ti Mg Mg Mg Mg Ti Mg Ti Ti Mg, Cm, ×3, 8.70, +37.4
Mg Ti Ti Ti Mg Ti Ti Mg Mg Ti Ti Mg Ti Mg Ti Mg Mg Ti Ti Mg Mg Mg Ti Mg, ×6, 9.77, +22.8
Mg Ti Ti Mg Mg Ti Mg Mg Ti Ti Ti Ti Ti Mg Ti Mg Mg Ti Ti Mg Mg Mg Ti Mg, ×6, 9.42, +37.1
Mg Ti Ti Mg Mg Mg Ti Mg Mg Ti Ti Ti Mg Ti Ti Mg Ti Ti Ti Mg Mg Mg Ti Mg, Cm, ×3, 9.34, +28.1
Ti Ti Ti Mg Mg Mg Mg Mg Mg Ti Ti Ti Ti Ti Ti Mg Mg Ti Ti Mg Mg Mg Ti Mg, ×6, 9.41, +37.2
Ti Ti Ti Mg Mg Mg Ti Mg Ti Ti Ti Mg Mg Mg Ti Mg Ti Ti Ti Mg Mg Mg Ti Mg, R3m, ×1, 9.28, +24.8
Mg Ti Ti Ti Mg Ti Ti Mg Mg Ti Mg Mg Mg Ti Ti Mg Mg Ti Mg Ti Mg Ti Ti Mg, ×6, 9.13, +22.4
Mg Ti Ti Mg Mg Ti Ti Mg Mg Ti Ti Mg Mg Ti Ti Mg Mg Ti Mg Ti Mg Ti Ti Mg, ×6, 9.08, +23.2
Mg Ti Ti Ti Mg Ti Ti Mg Mg Mg Ti Ti Mg Mg Ti Mg Ti Ti Ti Mg Mg Mg Ti Mg, ×6, 9.25, +33.6
Ti Mg Mg Mg Mg Ti Ti Mg Ti Ti Mg Mg Mg Ti Ti Mg Ti Ti Ti Mg Mg Ti Ti Mg, ×6, 8.71, +32.6
Ti Ti Ti Ti Mg Ti Ti Mg Mg Ti Ti Ti Mg Mg Mg Mg Mg Ti Ti Mg Mg Mg Ti Mg, ×6, 9.26, +34.9
Mg Ti Mg Ti Mg Mg Ti Mg Mg Ti Ti Ti Ti Ti Ti Mg Mg Ti Mg Ti Mg Mg Ti Mg, ×6, 9.78, +33.9
Mg Ti Mg Mg Mg Ti Ti Mg Mg Ti Mg Ti Mg Ti Ti Mg Mg Ti Ti Mg Ti Ti Ti Mg, ×6, 9.72, +21.5
Ti Ti Ti Mg Mg Ti Ti Mg Mg Mg Ti Ti Mg Mg Ti Mg Ti Ti Ti Mg Mg Mg Ti Mg, ×6, 9.25, +35.0
Mg Ti Ti Mg Mg Mg Ti Mg Mg Ti Ti Mg Mg Ti Ti Mg Mg Ti Ti Ti Mg Ti Ti Mg, ×6, 9.09, +25.5
Ti Ti Ti Mg Mg Mg Ti Mg Ti Ti Ti Ti Mg Mg Ti Mg Mg Ti Ti Mg Mg Mg Ti Mg, Cm, ×3, 9.29, +29.4
Ti Ti Mg Ti Mg Mg Ti Mg Ti Ti Ti Mg Mg Mg Ti Mg Ti Mg Ti Ti Mg Mg Ti Mg, ×6, 9.27, +35.1
Mg Ti Ti Mg Mg Mg Ti Mg Mg Ti Ti Ti Mg Mg Ti Mg Ti Mg Ti Ti Mg Ti Ti Mg, ×6, 9.24, +33.5
Mg Ti Ti Ti Mg Mg Ti Mg Mg Ti Mg Ti Mg Mg Ti Mg Ti Mg Ti Ti Mg Ti Ti Mg, ×6, 9.27, +36.0
Mg Ti Ti Mg Mg Ti Ti Mg Mg Ti Ti Mg Ti Ti Ti Mg Mg Ti Ti Mg Mg Mg Ti Mg, ×6, 9.14, +26.8
Mg Ti Ti Ti Mg Ti Ti Mg Mg Ti Ti Ti Ti Mg Ti Mg Mg Mg Ti Ti Mg Mg Mg Mg, ×6, 9.32, +30.7
Mg Ti Ti Mg Mg Mg Ti Mg Mg Ti Ti Mg Mg Mg Ti Mg Mg Ti Ti Ti Ti Ti Ti Mg, Cm, ×3, 9.77, +20.3
Ti Ti Ti Mg Mg Mg Ti Mg Mg Ti Ti Ti Mg Ti Ti Mg Mg Ti Ti Mg Mg Mg Ti Mg, ×6, 9.34, +28.3
Mg Ti Ti Mg Ti Ti Ti Mg Mg Ti Ti Mg Mg Ti Mg Mg Mg Ti Ti Mg Mg Ti Ti Mg, ×6, 9.04, +25.6
Mg Ti Ti Mg Mg Ti Ti Mg Mg Ti Ti Ti Ti Mg Ti Mg Mg Ti Ti Mg Mg Mg Ti Mg, ×6, 9.77, +20.3
Ti Ti Ti Mg Mg Mg Ti Mg Mg Ti Ti Ti Mg Mg Ti Mg Ti Ti Ti Mg Mg Mg Ti Mg, ×6, 9.29, +29.4
Ti Ti Ti Mg Mg Ti Ti Mg Mg Ti Ti Mg Mg Ti Ti Mg Mg Ti Ti Mg Mg Mg Ti Mg, Cm, ×3, 8.79, +34.9
Ti Ti Ti Ti Mg Mg Ti Mg Mg Ti Ti Ti Mg Mg Ti Mg Ti Mg Ti Mg Mg Mg Ti Mg, ×6, 9.26, +35.2
Ti Mg Ti Mg Mg Ti Ti Mg Ti Ti Ti Mg Mg Mg Ti Mg Ti Ti Ti Mg Mg Mg Ti Mg, ×6, 9.26, +31.4
Mg Ti Ti Ti Mg Mg Ti Mg Mg Mg Ti Ti Mg Mg Ti Mg Ti Mg Ti Ti Mg Ti Ti Mg, ×6, 9.23, +31.4
Mg Ti Ti Mg Mg Mg Ti Mg Ti Ti Ti Mg Mg Ti Ti Mg Ti Ti Ti Mg Mg Mg Ti Mg, ×6, 9.29, +26.5
Ti Ti Ti Ti Mg Ti Ti Mg Mg Mg Mg Ti Mg Ti Ti Mg Mg Mg Mg Ti Mg Ti Ti Mg, Cm, ×3, 8.74, +33.5
Mg Ti Ti Mg Ti Mg Ti Mg Mg Ti Ti Mg Mg Ti Ti Mg Mg Ti Ti Mg Mg Ti Ti Mg, Cm, ×3, 9.12, +26.5
Mg Ti Mg Mg Mg Ti Ti Mg Mg Ti Ti Mg Mg Ti Ti Mg Mg Ti Ti Mg Ti Ti Ti Mg, Cm, ×3, 9.13, +23.7
Mg Ti Ti Ti Mg Ti Ti Mg Mg Mg Ti Ti Mg Ti Ti Mg Mg Mg Mg Ti Mg Ti Ti Mg, ×6, 8.67, +32.7
Mg Ti Ti Mg Mg Ti Ti Mg Mg Ti Ti Mg Mg Ti Ti Mg Mg Ti Ti Mg Ti Ti Mg Mg, Cm, ×3, 9.04, +25.6
Mg Ti Ti Ti Mg Mg Ti Mg Mg Ti Ti Ti Mg Mg Ti Mg Mg Ti Mg Ti Mg Ti Ti Mg, ×6, 9.33, +32.3
Mg Mg Ti Ti Mg Ti Ti Mg Mg Mg Ti Ti Mg Ti Ti Mg Mg Ti Ti Ti Mg Mg Ti Mg, ×6, 8.68, +36.7
Mg Ti Ti Mg Mg Mg Ti Mg Mg Ti Ti Ti Mg Ti Ti Mg Ti Mg Ti Ti Mg Mg Ti Mg, ×6, 9.24, +33.3
Mg Ti Ti Ti Mg Ti Ti Mg Mg Ti Ti Mg Ti Mg Ti Mg Mg Mg Ti Ti Mg Mg Ti Mg, ×6, 9.36, +35.5
Mg Ti Ti Mg Mg Ti Mg Mg Mg Ti Ti Ti Ti Mg Ti Mg Mg Ti Ti Ti Mg Mg Ti Mg, ×6, 9.37, +34.2
Mg Ti Ti Ti Mg Mg Ti Mg Mg Ti Ti Ti Ti Mg Ti Mg Mg Mg Ti Ti Mg Mg Ti Mg, Cm, ×3, 9.31, +33.7
Mg Ti Ti Ti Mg Ti Ti Mg Mg Ti Ti Ti Mg Mg Mg Mg Mg Ti Ti Ti Mg Mg Ti Mg, ×6, 9.28, +21.2
Mg Ti Mg Mg Mg Ti Ti Mg Mg Ti Ti Ti Mg Ti Ti Mg Mg Mg Ti Ti Mg Ti Ti Mg, ×6, 8.70, +37.4
Mg Ti Mg Ti Mg Ti Ti Mg Mg Ti Ti Ti Mg Ti Mg Mg Mg Ti Mg Ti Mg Ti Ti Mg, ×6, 9.07, +17.9
Mg Ti Ti Ti Mg Mg Ti Mg Mg Ti Ti Mg Mg Ti Ti Mg Mg Ti Ti Mg Mg Ti Ti Mg, Cm, ×3, 9.09, +25.5
Mg Ti Ti Mg Mg Mg Ti Mg Ti Ti Ti Mg Mg Ti Ti Mg Mg Ti Ti Ti Mg Mg Ti Mg, ×6, 9.34, +28.3
Ti Ti Mg Ti Mg Mg Ti Mg Ti Ti Ti Mg Mg Mg Ti Mg Ti Ti Ti Mg Mg Mg Ti Mg, ×6, 9.29, +28.6
Mg Ti Ti Ti Mg Mg Ti Mg Mg Ti Ti Mg Mg Mg Ti Mg Ti Ti Ti Ti Mg Mg Ti Mg, Cm, ×3, 9.28, +31.7
Mg Ti Ti Mg Mg Ti Ti Mg Mg Ti Ti Ti Mg Ti Ti Mg Mg Mg Ti Mg Mg Ti Ti Mg, Cm, ×3, 9.01, +25.2
Ti Ti Ti Ti Mg Mg Ti Mg Mg Ti Mg Ti Mg Mg Ti Mg Mg Ti Ti Ti Mg Mg Ti Mg, ×6, 9.31, +33.8
Mg Ti Ti Mg Mg Ti Ti Mg Mg Mg Ti Mg Mg Ti Ti Mg Ti Ti Ti Mg Mg Ti Ti Mg, ×6, 8.76, +32.2
Mg Ti Ti Ti Mg Mg Ti Mg Mg Ti Ti Ti Mg Mg Mg Mg Ti Ti Ti Mg Mg Ti Ti Mg, ×6, 9.26, +34.9
Mg Ti Mg Mg Ti Ti Ti Mg Mg Ti Ti Mg Mg Ti Ti Mg Mg Ti Ti Mg Mg Ti Ti Mg, ×6, 9.13, +23.7
Ti Mg Ti Ti Mg Mg Ti Mg Mg Ti Ti Ti Mg Mg Ti Mg Mg Ti Ti Ti Mg Mg Ti Mg, Cm, ×3, 9.25, +28.3
Mg Ti Ti Ti Mg Mg Ti Mg Mg Ti Ti Ti Mg Mg Ti Mg Ti Ti Mg Ti Mg Mg Ti Mg, Cm, ×3, 9.31, +33.8
Mg Ti Ti Ti Mg Mg Ti Mg Mg Ti Ti Ti Mg Mg Ti Mg Mg Ti Ti Ti Mg Mg Ti Mg, R3m, ×1, 9.29, +28.3
Mg Ti Ti Mg Mg Ti Ti Mg Mg Ti Ti Mg Mg Ti Ti Mg Ti Mg Ti Mg Mg Ti Ti Mg, Cm, ×3, 8.80, +32.5
Mg Ti Ti Mg Mg Ti Ti Mg Mg Mg Ti Ti Mg Ti Ti Mg Mg Ti Ti Mg Mg Ti Ti Mg, ×6, 9.01, +25.2
Mg Ti Ti Mg Mg Ti Ti Mg Mg Ti Mg Ti Mg Ti Ti Mg Mg Ti Ti Ti Mg Ti Mg Mg, ×6, 8.66, +36.5
Mg Ti Ti Mg Mg Ti Ti Mg Ti Ti Ti Mg Mg Ti Ti Mg Mg Ti Mg Mg Mg Ti Ti Mg, ×6, 8.90, +28.8
Mg Ti Ti Ti Mg Ti Ti Mg Mg Ti Ti Ti Mg Ti Mg Mg Mg Ti Mg Mg Mg Ti Ti Mg, ×6, 8.67, +36.5
Mg Ti Ti Mg Mg Ti Ti Mg Mg Ti Ti Mg Ti Mg Ti Mg Mg Ti Ti Ti Mg Mg Ti Mg, ×6, 9.77, +22.8
Mg Ti Ti Ti Mg Ti Ti Mg Mg Mg Ti Ti Mg Ti Ti Mg Mg Mg Ti Ti Mg Mg Ti Mg, Cm, ×3, 8.68, +36.7
Mg Ti Mg Ti Mg Ti Ti Mg Mg Ti Ti Ti Mg Mg Ti Mg Mg Ti Mg Ti Mg Ti Ti Mg, ×6, 9.12, +32.8
Mg Ti Ti Ti Mg Mg Mg Mg Mg Ti Ti Ti Ti Mg Ti Mg Mg Ti Ti Ti Mg Mg Ti Mg, ×6, 9.33, +36.9
Ti Ti Ti Mg Mg Ti Ti Mg Ti Ti Ti Mg Mg Mg Ti Mg Mg Ti Mg Ti Mg Mg Ti Mg, ×6, 9.30, +37.1
Ti Ti Ti Ti Mg Ti Ti Mg Mg Mg Mg Ti Mg Mg Ti Mg Mg Ti Ti Ti Mg Mg Ti Mg, ×6, 9.27, +36.3
Mg Ti Ti Mg Mg Mg Ti Mg Mg Ti Ti Mg Mg Ti Ti Mg Ti Ti Ti Mg Mg Ti Ti Mg, ×6, 8.79, +34.7
Mg Ti Ti Ti Mg Mg Ti Mg Ti Ti Ti Mg Mg Mg Ti Mg Mg Ti Ti Ti Mg Mg Ti Mg, ×6, 9.28, +31.7
Mg Ti Ti Mg Mg Mg Ti Mg Mg Ti Ti Ti Mg Ti Mg Mg Ti Ti Ti Ti Mg Mg Ti Mg, ×6, 9.25, +34.6
Mg Mg Ti Mg Mg Ti Ti Mg Ti Ti Ti Ti Mg Mg Ti Mg Mg Ti Ti Ti Mg Mg Ti Mg, ×6, 9.25, +33.4
Mg Ti Ti Mg Mg Ti Ti Mg Mg Ti Ti Ti Mg Ti Ti Mg Mg Ti Mg Mg Mg Ti Ti Mg, Cm, ×3, 9.08, +23.2
Mg Ti Ti Ti Mg Ti Ti Mg Mg Mg Ti Ti Mg Mg Ti Mg Mg Ti Ti Ti Mg Mg Ti Mg, Cm, ×3, 9.25, +18.8
Mg Ti Ti Mg Mg Ti Ti Mg Mg Ti Ti Mg Mg Ti Ti Mg Mg Ti Ti Mg Mg Ti Ti Mg, R3m, ×1, 8.97, +13.3
Mg Ti Ti Mg Mg Ti Ti Mg Mg Ti Ti Mg Ti Ti Ti Mg Mg Mg Ti Mg Mg Ti Ti Mg, Cm, ×3, 9.03, +29.3
Mg Ti Mg Ti Mg Ti Ti Mg Mg Ti Mg Ti Mg Ti Ti Mg Mg Ti Mg Ti Mg Ti Ti Mg, R3m, ×1, 8.96, +24.1
Ti Ti Ti Mg Mg Mg Ti Mg Ti Ti Ti Mg Mg Mg Ti Mg Ti Ti Mg Mg Mg Ti Ti Mg, ×6, 9.28, +34.7
Mg Ti Mg Ti Mg Ti Ti Mg Mg Ti Mg Ti Mg Mg Ti Mg Mg Ti Ti Ti Mg Ti Ti Mg, Cm, ×3, 9.12, +32.8
Mg Ti Ti Mg Mg Mg Ti Mg Mg Ti Ti Ti Mg Ti Ti Mg Mg Ti Ti Ti Mg Mg Ti Mg, ×6, 9.30, +24.8
Mg Ti Ti Mg Mg Ti Ti Mg Ti Mg Ti Ti Mg Mg Ti Mg Mg Ti Ti Ti Mg Mg Ti Mg, Cm, ×3, 9.25, +33.3
Ti Ti Ti Ti Mg Mg Ti Mg Ti Ti Mg Ti Mg Mg Mg Mg Ti Ti Mg Ti Mg Mg Ti Mg, ×6, 9.40, +36.8
Mg Ti Ti Mg Mg Ti Ti Mg Ti Ti Mg Mg Mg Ti Ti Mg Mg Ti Ti Mg Mg Ti Ti Mg, Cm, ×3, 8.90, +28.7
Mg Mg Mg Ti Mg Ti Ti Mg Mg Ti Mg Mg Ti Ti Ti Mg Mg Ti Ti Ti Mg Ti Ti Mg, ×6, 9.22, +34.5
Mg Ti Ti Mg Mg Ti Ti Mg Mg Ti Ti Mg Mg Ti Ti Mg Mg Ti Ti Ti Mg Ti Mg Mg, Cm, ×3, 9.02, +27.9
Mg Ti Ti Ti Mg Ti Ti Mg Mg Ti Mg Mg Mg Ti Ti Mg Mg Ti Ti Ti Mg Ti Mg Mg, ×6, 8.69, +36.1
Mg Ti Ti Mg Mg Mg Ti Mg Mg Ti Ti Mg Mg Ti Ti Mg Ti Ti Ti Ti Mg Mg Ti Mg, ×6, 9.34, +28.1
Mg Ti Ti Mg Mg Ti Ti Mg Ti Ti Ti Mg Ti Mg Ti Mg Ti Ti Ti Mg Mg Mg Mg Mg, ×6, 9.36, +37.1
Mg Ti Ti Mg Mg Ti Ti Mg Mg Ti Ti Ti Mg Mg Ti Mg Mg Ti Ti Ti Mg Mg Ti Mg, Cm, ×3, 9.30, +24.8
Mg Ti Ti Mg Mg Mg Ti Mg Ti Mg Ti Ti Mg Ti Ti Mg Mg Ti Ti Ti Mg Mg Ti Mg, ×6, 9.25, +33.5
Mg Ti Ti Mg Mg Ti Ti Mg Mg Mg Ti Mg Ti Ti Ti Mg Mg Ti Ti Mg Mg Ti Ti Mg, ×6, 9.03, +29.3
Mg Ti Ti Ti Mg Ti Ti Mg Mg Ti Mg Ti Mg Mg Ti Mg Mg Ti Ti Ti Mg Mg Ti Mg, Cm, ×3, 9.33, +32.3
Mg Ti Ti Mg Mg Ti Ti Mg Mg Ti Ti Mg Mg Ti Mg Mg Ti Ti Ti Mg Mg Ti Ti Mg, Cm, ×3, 8.72, +32.7

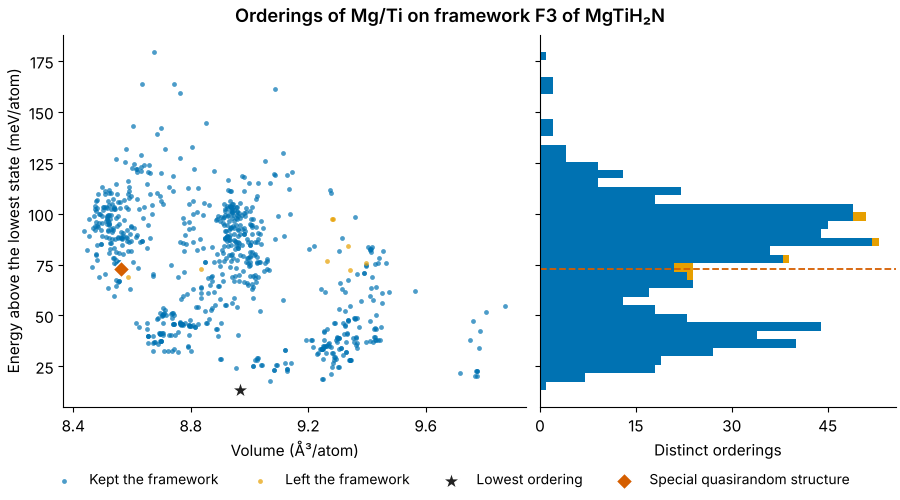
A sample of 738 orderings of Mg/Ti in the 60-atom cell of framework F3, weighted towards low energies, lies from +13.3 to +179.6 meV/atom once relaxed. The special quasirandom structure lies at +72.6. In 8 the atoms left the framework.
